# The statistical mechanics of LuGa2W3

LuGa2W3 is treated as an alloy, with no charges. This works out the orderings within each of its polymorphs, which polymorph is lowest at each temperature, and whether it would split into other compounds. These energies come from a learned interatomic potential, not from DFT, and are for static structures at zero pressure. Heights are in meV per atom above the lowest state that the search found. A structure is given by its space group, its conventional cell in Å and degrees, and one atom of each site, with its Wyckoff position and fractional coordinates. Wave vectors and meshes refer to the primitive cell that was calculated, which isn't always the one printed. An atom's neighbours are those within 1.2 times the distance of its nearest, with each distance scaled by the two atoms' covalent radii, and any within the sum of those radii.

## Exchanges

The energy in eV to exchange two atoms and relax, from the cheapest to the dearest exchange tried:
In S1, in a cell of 48 atoms: Ga with Lu, 2.31 to 4.99; Ga with W, 2.46 to 3.39; Lu with W, 3.64 to 4.40.
In S2, in a cell of 48 atoms: Ga with Lu, 2.30 to 5.00; Ga with W, 2.49 to 3.57; Lu with W, 3.54 to 4.58.
In S3, in a cell of 48 atoms: Ga with Lu, 2.05 to 4.83; Ga with W, 2.51 to 3.33; Lu with W, 3.29 to 4.18.
In S4, in a cell of 48 atoms: Ga with Lu, 2.02 to 4.84; Ga with W, 2.49 to 3.26; Lu with W, 3.33 to 4.48.
In S7, in a cell of 48 atoms: Ga with Lu, -0.73 to 4.38; Ga with W, 1.84 to 2.99; Lu with W, 3.13 to 4.18.
In S8, in a cell of 48 atoms: Ga with Lu, 1.81 to 4.51; Ga with W, 1.99 to 3.33; Lu with W, 2.67 to 4.21.
In S9, in a cell of 48 atoms: Ga with Lu, 1.32 to 4.54; Ga with W, 2.36 to 3.54; Lu with W, 2.60 to 4.76.
In S11, in a cell of 48 atoms: Ga with Lu, 1.16 to 4.02; Ga with W, 2.35 to 3.66; Lu with W, 2.84 to 4.36.
In S12, in a cell of 48 atoms: Ga with Lu, 1.16 to 4.60; Ga with W, 1.58 to 3.15; Lu with W, 2.38 to 4.45.
In S13, in a cell of 48 atoms: Ga with Lu, -0.16 to 4.46; Ga with W, 2.39 to 3.26; Lu with W, 2.80 to 4.14.
In S14, in a cell of 48 atoms: Ga with Lu, 1.60 to 4.90; Ga with W, 1.97 to 3.40; Lu with W, 2.88 to 4.71.
In S15, in a cell of 48 atoms: Ga with Lu, -0.20 to 4.61; Ga with W, 1.48 to 3.03; Lu with W, 2.51 to 4.44.

## Competing phases

38 phases of these elements were relaxed in the same potential. They are known or predicted structures, some with an element swapped. The lowest mixture of them with the composition LuGa2W3, by shares of the atoms, with formation energies in eV per atom:
0.5000 of LuGa2 (Imma), -0.6230
0.5000 of W (Im-3m), 0.0000
The mixture's formation energy is -0.3115 and that of the lowest state of LuGa2W3 is -0.2142 eV per atom, so the crystal lies 97.3 meV/atom above the mixture at 0 K, without zero-point energy. At 0 K in this potential, LuGa2W3 is unstable against decomposition into LuGa2 and W. A competing phase that the list lacks would raise that height.

Other phases, with the space group that each started in, its formation energy in eV per atom and its height in meV per atom above that mixture's plane, which isn't unique, as the mixture has fewer phases than elements:
Lu3Ga5 (Pnma) -0.650, 0
Lu3Ga5 (Cmcm) -0.644, +6
LuGa2 (P6/mmm) -0.606, +17
LuGa3 (Pm-3m) -0.534, +34
LuGa3 (P63/mmc) -0.527, +42
LuGa3 (R-3m) -0.520, +48
LuGa3 (P63/mmc) -0.516, +52
LuGa (Cmcm) -0.657, +75
GaW3 (Pm-3n) 0.032, +133
W (Pm-3n) 0.134, +134
Lu5Ga4 (P63/mcm) -0.564, +204
LuGa6 (P4/nbm) -0.286, +212
Lu3Ga2 (I4/mcm) -0.582, +216
Ga4W (Im-3m) -0.101, +223
Lu3Ga2 (P4/mbm) -0.551, +247
Lu19Ga13 (P4/m) -0.539, +254
Ga4W (Cm) -0.061, +263
W (P1) 0.270, +270
Lu5Ga3 (C2/m) -0.539, +276
Lu5Ga3 (P4/ncc) -0.533, +281
Lu5Ga3 (I4/mcm) -0.533, +281
Lu5Ga3 (P63/mcm) -0.532, +282
Ga5W2 (P4/mbm) 0.006, +295
Ga12W (Im-3) -0.020, +353
Lu2Ga (Pnma) -0.459, +382
Ga (Cmce) 0.000, +405
Lu2Ga (P63/mmc) -0.430, +412
Ga (Cmcm) 0.018, +423
Ga (I4/mmm) 0.018, +423
Ga (Cmcm) 0.021, +426
Lu9Ga4 (I4/m) -0.423, +435
W (Fm-3m) 0.480, +480
Lu (P63/mmc) 0.000, +1060
Lu (R-3m) 0.017, +1076
Lu (Im-3m) 0.122, +1182

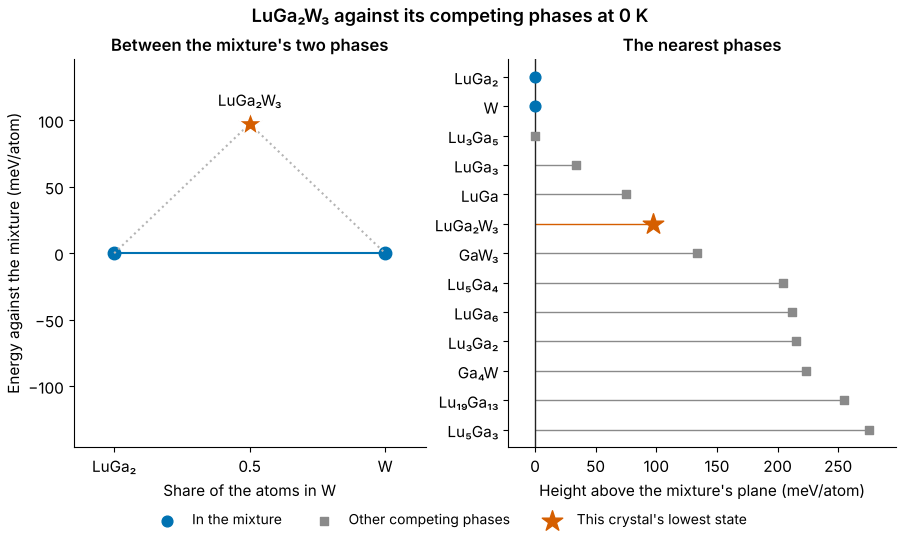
At 0 K the lowest state of LuGa2W3 lies 97.3 meV/atom above the lowest mixture of the competing phases that were tried, which by shares of the atoms is 50% LuGa2 and 50% W. On the right, the lowest form of each nearby phase is set against a plane through the mixture's energies. With fewer phases than elements that plane isn't unique, so the other phases' heights depend on its choice.

## The polymorphs against temperature

A polymorph is one ordered structure, or one framework with all its orderings, and states of nearly the same structure count as one. Its free energy is its static energy, with the free energy of its own orderings if it has any, plus harmonic vibrations, which for a framework are interpolated between those of up to three orderings. The symmetry copies of a framework's lowest ordering don't count as entropy in it. Polymorphs don't mix: at each temperature the crystal takes the one of lowest free energy. The harmonic estimate flatters floppy frameworks, above all when hot, and knows nothing of melting. Orderings are worked out for only a few frameworks at most, so any other polymorph has no entropy of mixing, and its free energy is an upper bound.

The polymorphs in order of free energy at 300 K, with the space group (at a tolerance of its own, so it can differ from the other tables') and the volume in Å³/atom of the lowest state, and the energy in meV per atom above the products: static, and then the free energy at 100, 300, 600 and 900 K:
S1, P21/m, 17.25: +97.3; +98.9, +100.7, +103.7, +106.8
S2, Cmcm, 17.25: +99.0; +100.7, +102.6, +105.8, +109.1
S3, P-1, 17.23: +100.8; +102.2, +103.4, +105.6, +107.9
S4, C2/m, 17.23: +102.7; +104.1, +105.4, +107.7, +110.1
S7, P1, 17.30: +119.5; +119.9, +119.6, +119.4, +119.2
S10, Pmm2, 17.36: +124.8; +125.0, +124.5, +124.0, +123.5
S8, Pm, 17.41: +123.3; +124.0, +124.6, +125.7, +126.8
S9, Pm, 17.40: +124.3; +125.1, +125.8, +127.0, +128.3
S12, Pm, 17.37: +127.0; +127.0, +126.2, +125.3, +124.4
S11, Pm, 17.45: +126.2; +126.7, +127.0, +127.8, +128.5
S15, Pmm2, 17.34: +129.0; +129.0, +128.4, +127.7, +127.0
S13, Pm, 17.45: +127.7; +128.3, +128.6, +129.4, +130.2
S14, Pm, 17.42: +127.9; +128.8, +129.6, +131.2, +132.7
S18, P1, 17.39: +131.7; +131.8, +131.1, +130.3, +129.6

Would LuGa2W3 split into other compounds? At each temperature in K, its lowest polymorph, that polymorph's free energy in meV per atom above the products', so that it splits where this is positive, and the reaction:
0 (static): S1, +97.3; LuGa2W3 → LuGa2 + 3 W
100: S1, +98.9; LuGa2W3 → LuGa2 + 3 W
200: S1, +99.7; LuGa2W3 → LuGa2 + 3 W
300: S1, +100.7; LuGa2W3 → LuGa2 + 3 W
450: S1, +102.2; LuGa2W3 → LuGa2 + 3 W
600: S1, +103.7; LuGa2W3 → LuGa2 + 3 W
750: S1, +105.3; LuGa2W3 → LuGa2 + 3 W
900: S1, +106.8; LuGa2W3 → LuGa2 + 3 W

In this potential, at 100, 200, 300, 450, 600, 750 and 900 K LuGa2W3 is unstable, and would split into LuGa2 and W. The products are the lowest mixture of the competing phases at each temperature, as ordered harmonic solids or ideal gases at 1 bar. There are no liquids, so a temperature at which a gas appears is rough. They form no solid solutions, which flatters a hot crystal. Nothing here says how fast it would split.

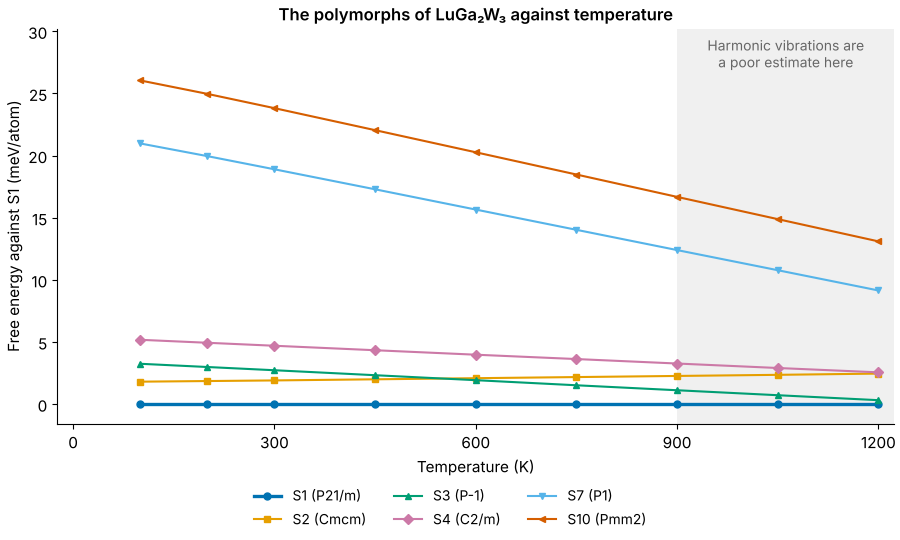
The free energies of the 6 polymorphs that come nearest to the lowest at some temperature up to 900 K, each with harmonic vibrations and any orderings of its own. The lowest is S1 from 100 to 900 K. The next is S2 at 300 K, 1.9 meV/atom higher, and S3 at 900 K, 1.1 meV/atom higher.

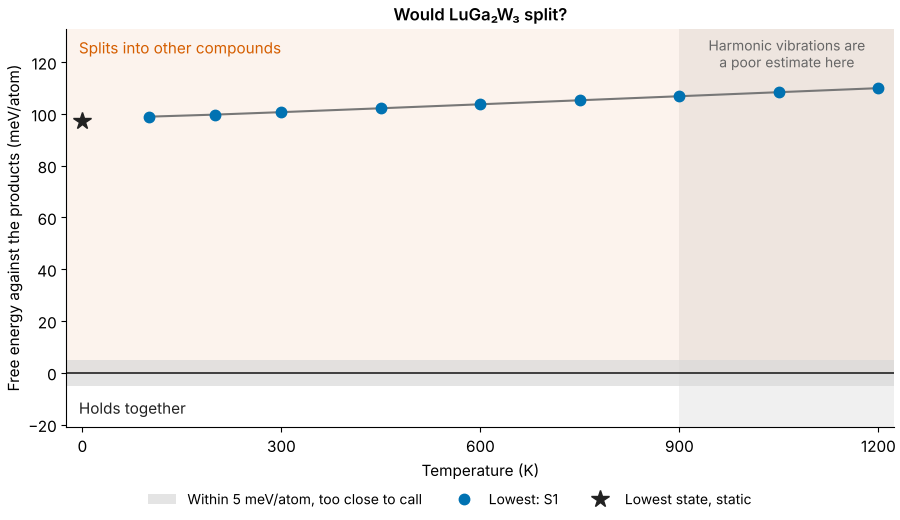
The free energy of the lowest polymorph against the lowest products at each temperature, in the learned potential with harmonic vibrations on both sides. It lies at +100.7 meV/atom at 300 K and +106.8 at 900 K. The products are LuGa2 and W at 300 K, and the same at 900 K. They form no solid solutions, and nothing is allowed to melt.
